# Growing a film: the amorphous limit and substrates: Sr2CdSi6Pb3O18, polymorph F1

The nominal charges in Sr2CdSi6Pb3O18 are Sr +2, Cd +2, Si +4, Pb +2 and O -2.

Five copies of S1, of 120 atoms each, were melted in the learned potential at 4000 K, which is superheated and no melting point, and held there for 8 ps. Each liquid was relaxed as it stood, and also cooled from 3000 to 800 K at 68.8 K/ps and then relaxed.

To melt it, the crystal was expanded and heated in steps. The slowest element's mean square displacement in each step, as the median of the five, and then in each held liquid over its second half:
```
1200 K  0.24 Å²
1600 K  0.31 Å²
2000 K  0.74 Å²
2500 K  1.14 Å²
3200 K  3.27 Å²
4000 K  6.03 Å²
in the liquids: 11.1 8.2 7.6 12.4 14.7 Å²
```

Energies in meV/atom at 0 K. Strongest Bragg peak (S1 has 0.71; above 0.5 not counted as a glass). Share of the nominal anions bonded to another one.
```
melt  quench   E - E(S1)  V/V(S1)  Bragg peak  paired anions
   1  at once     +148.6     1.14        0.14           0.00
   2  at once     +173.1     1.12        0.13           0.00
   3  at once     +143.4     1.13        0.12           0.00
   4  at once     +123.4     1.08        0.12           0.00
   5  at once     +132.0     1.13        0.15           0.00
   1  cooled       +77.5     1.09        0.15           0.00
   2  cooled       +91.6     1.13        0.17           0.00
   3  cooled       +98.4     1.12        0.12           0.00
   4  cooled      +105.4     1.14        0.11           0.00
   5  cooled      +105.1     1.12        0.17           0.00
at once: 5 glasses, lowest +123.4, mean +144.1, standard deviation 19.0
cooled: 5 glasses, lowest +77.5, mean +95.6, standard deviation 11.6
```

The samples are small and were cooled in picoseconds, so a real amorphous film would lie lower, and the limit is an upper bound. The standard deviation is between melts, and leaves out the error of the potential. Only lattices were compared, with nothing calculated of the interface or of reactions at it. Matches in large cells often arise by chance.

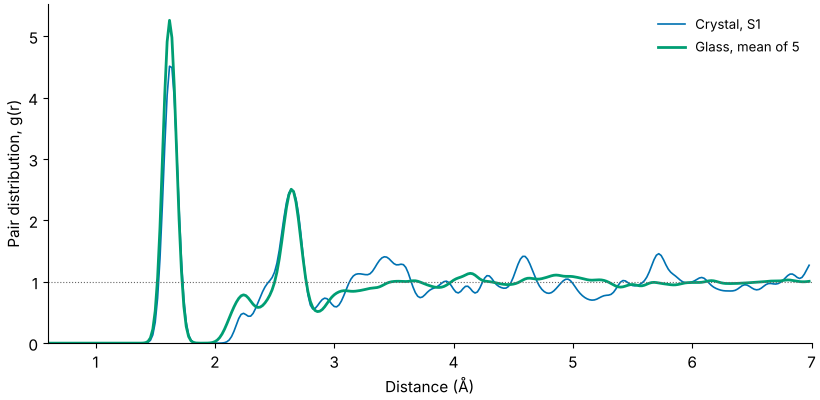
The pair distribution of all atoms in S1 and in the cooled glasses, broadened by 0.05 Å.

Each close polymorph's matches follow. Planes are indexed in the conventional cell on the first line, and a positive strain stretches the film.

```
F1: P-1, a b c 8.446 9.655 10.902, angles 108.1 90.2 100.1, from DFT, at this ordering's positions with shared sites taken as one
substrate  face        film plane  cells, film:substrate  area (Å²)  film's strains (%)
ZnO        (0 0 0 1)   (0 0 1)                       1:9       81.4  +1.47 -0.11
CaF2       (0 0 1)     (0 1 -1)                      1:7      102.5  +1.37 -0.09
Si         (0 0 1)     (0 1 -1)                      1:7      103.4  +1.78 +0.31
GaP        (0 0 1)     (0 1 -1)                      1:7      103.5  +1.86 +0.40
Pt         (1 1 1)     (0 1 -1)                     1:15      100.2  +1.14 -2.10
substrates that match: 5 of 29
```

```
F3: P1, a b c 8.491 9.629 10.756, angles 107.5 90.0 100.3, from DFT, at this ordering's positions with shared sites taken as one
substrate  face        film plane  cells, film:substrate  area (Å²)  film's strains (%)
ZnO        (0 0 0 1)   (0 0 1)                       1:9       81.4  +1.10 +0.05
CaF2       (0 0 1)     (0 1 -1)                      1:7      102.5  +0.81 +0.14
Si         (0 0 1)     (0 1 -1)                      1:7      103.4  +1.21 +0.54
GaP        (0 0 1)     (0 1 -1)                      1:7      103.5  +1.30 +0.62
Pt         (1 1 1)     (0 1 -1)                     1:15      100.2  +1.08 -2.37
SrTiO3     (0 0 1)     (0 1 -1)                      1:7      106.3  +2.64 +1.96
substrates that match: 6 of 29
```

```
F2: P1, a b c 6.893 6.916 9.613, angles 82.4 69.4 75.5, from DFT, at this ordering's positions with shared sites taken as one
substrate  face        film plane  cells, film:substrate  area (Å²)  film's strains (%)
KTaO3      (1 1 0)     (1 0 1)                       1:3       67.3  +2.84 -1.98
substrates that match: 1 of 29
```

```
S37: P-1, a b c 8.438 10.054 10.758, angles 110.9 90.2 99.8, from DFT
substrate  face        film plane  cells, film:substrate  area (Å²)  film's strains (%)
CaF2       (0 0 1)     (0 1 -1)                      1:7      102.5  +2.61 +1.33
substrates that match: 1 of 29
```

```
S614: P-1, a b c 9.297 10.530 10.548, angles 89.5 67.0 67.1, from DFT
substrate  face        film plane  cells, film:substrate  area (Å²)  film's strains (%)
Au         (1 1 1)     (1 0 0)                      1:15      109.3  +0.75 -2.28
KBr        (0 0 1)     (1 0 0)                       1:5      106.8  -1.53 -2.33
CdTe       (0 0 1)     (1 0 0)                       1:5      106.4  -1.73 -2.53
MgF2       (0 0 1)     (1 0 0)                       1:5      105.6  -2.11 -2.90
MgO        (0 0 1)     (1 0 0)                      1:13      113.9  +1.69 +0.87
LaAlO3     (0 1 -1 2)  (1 0 0)                       1:4      114.4  +1.87 +1.06
substrates that match: 6 of 29
```

Those substrates' conventional cells, in Å, as relaxed in r²SCAN+rVV10:
```
ZnO      P6_3mc    3.231 3.231 5.201
CaF2     Fm-3m     5.413 5.413 5.413
Si       Fd-3m     5.434 5.434 5.434
GaP      F-43m     5.439 5.439 5.439
Pt       Fm-3m     3.929 3.929 3.929
SrTiO3   Pm-3m     3.897 3.897 3.897
KTaO3    Pm-3m     3.982 3.982 3.982
Au       Fm-3m     4.103 4.103 4.103
KBr      Fm-3m     6.537 6.537 6.537
CdTe     F-43m     6.523 6.523 6.523
MgF2     P4_2/mnm  4.595 4.595 3.030
MgO      Fm-3m     4.187 4.187 4.187
LaAlO3   R-3c      5.351 5.351 13.075
```
